# Carrier masses and polarons: Sr5Ge2Cl2, polymorph S1

The bands are VASP's, in r²SCAN, with a Hubbard U where the polymorph has one.

The nominal charges in Sr5Ge2Cl2 are Sr +2, Ge -4 and Cl -1.

## Carrier masses and polarons of Sr5Ge2Cl2 (S1)

The values are those of state S3, which stands for the polymorph.

### The bands

The cell, in Å, is the one relaxed in r²SCAN+rVV10, with 36 atoms. Tensors below are in its Cartesian frame, directions in square brackets are the nearest short multiples of its vectors, within 8°, and k-points are fractions of its reciprocal vectors.

```
    7.5604     0.0000     0.1763
    0.0000     9.0829     0.0000
   -0.4067     0.0000    16.2185
```

The density was found in r²SCAN without spin–orbit coupling, in VASP, with plane waves to 500 eV on a 4×3×2 mesh. rVV10, which serves the forces, is left out.

VASP printed these iterations, with the energy, its change and the residuals:

```
       N       E                     dE             d eps       ncg     rms          rms(c)
DAV:   1    -0.604995041026E+03   -0.60500E+03   -0.12131E+01  5944   0.142E+01    0.501E+01
DAV:   2    -0.604805300190E+03    0.18974E+00   -0.99390E-01  7088   0.457E+00    0.314E+01
DAV:   3    -0.604807223008E+03   -0.19228E-02   -0.58836E-01  6072   0.297E+00    0.713E+00
DAV:   4    -0.604790613957E+03    0.16609E-01   -0.21406E-01  7336   0.203E+00    0.571E+00
DAV:   5    -0.604791100728E+03   -0.48677E-03   -0.14863E-02  7656   0.469E-01    0.114E+00
DAV:   6    -0.604791046267E+03    0.54460E-04   -0.12280E-03  6592   0.128E-01    0.838E-01
DAV:   7    -0.604791003805E+03    0.42463E-04   -0.73399E-04  5520   0.905E-02    0.917E-02
DAV:   8    -0.604791006143E+03   -0.23380E-05   -0.92368E-05  3616   0.483E-02    0.398E-02
DAV:   9    -0.604791014877E+03   -0.87339E-05   -0.56910E-05  3408   0.446E-02    0.463E-02
DAV:  10    -0.604791011863E+03    0.30140E-05   -0.23702E-05  3264   0.402E-02
   1 F= -.60479101E+03 E0= -.60479101E+03  d E =-.104059E-16
```

Transport needs the bands' slopes within a few kT of each edge, which a uniform mesh smooths over where a valley is narrow. So the levels were found on a 6×6×4 mesh, and its spacing was then halved, up to three times, wherever a band bends sharply near an edge. That gave 102 distinct k-points, 56 of them on the uniform mesh. 16 valence and 14 conduction bands come within 1.2 eV of the edges, and BoltzTraP2 fitted each by a Fourier series that reaches 120 Å in real space. The density, the levels and the fit took 5875 s on 16 CPUs (AMD EPYC).

These are the levels in eV that VASP returned at those k-points, beginning with the nearest to either edge. V1 is the highest valence level and C1 the lowest conduction level.

| k | V3 | V2 | V1 | C1 | C2 | C3 |
| --- | --- | --- | --- | --- | --- | --- |
| (0, 0, 0) | 4.0222 | 4.0442 | 4.2730 | 4.7102 | 4.9683 | 5.0789 |
| (0, 0, 0.125) | 4.0312 | 4.0341 | 4.2621 | 4.7286 | 4.9607 | 5.0981 |
| (0, 0.083, 0) | 3.9610 | 4.0138 | 4.2608 | 4.7682 | 4.9761 | 5.0888 |
| (0, 0.083, 0.125) | 3.9557 | 4.0225 | 4.2502 | 4.7824 | 4.9700 | 5.1074 |
| (0, 0, 0.25) | 4.0054 | 4.0567 | 4.2320 | 4.7762 | 4.9448 | 5.1449 |
| (0, 0.167, 0) | 3.8561 | 3.9919 | 4.2287 | 4.8711 | 4.9976 | 5.1144 |
| (0, 0.083, 0.25) | 3.9384 | 4.0474 | 4.2207 | 4.8200 | 4.9576 | 5.1535 |
| (0, 0.167, 0.125) | 3.8480 | 3.9998 | 4.2184 | 4.8808 | 4.9954 | 5.1313 |
| (0, 0.167, 0.25) | 3.8259 | 4.0227 | 4.1897 | 4.9068 | 4.9916 | 5.1751 |
| (0, 0, 0.375) | 3.9633 | 4.0950 | 4.1892 | 4.8351 | 4.9224 | 5.2080 |
| (0.083, 0, 0) | 3.9260 | 4.0251 | 4.1788 | 4.7978 | 4.9871 | 5.1488 |
| (0, 0.25, 0) | 3.8900 | 3.9618 | 4.1836 | 4.9448 | 5.0280 | 5.1448 |
| (0.083, 0.083, 0) | 3.8780 | 3.9969 | 4.1789 | 4.8406 | 4.9946 | 5.1551 |
| (0, 0.083, 0.375) | 3.9093 | 4.0851 | 4.1784 | 4.8680 | 4.9399 | 5.2162 |
| (0.083, 0.167, 0) | 3.8687 | 3.9479 | 4.1738 | 4.9242 | 5.0156 | 5.1730 |
| (0, 0.25, 0.125) | 3.8809 | 3.9684 | 4.1735 | 4.9541 | 5.0302 | 5.1594 |
| (0.083, 0, −0.125) | 3.9371 | 4.0144 | 4.1694 | 4.8114 | 4.9802 | 5.1676 |
| (0.083, 0, 0.125) | 3.9367 | 4.0146 | 4.1693 | 4.8119 | 4.9803 | 5.1679 |
| (0.083, 0.083, −0.125) | 3.8853 | 3.9929 | 4.1704 | 4.8509 | 4.9896 | 5.1729 |
| (0.083, 0.083, 0.125) | 3.8844 | 3.9933 | 4.1703 | 4.8513 | 4.9898 | 5.1733 |
| (0.083, 0.167, −0.125) | 3.8607 | 3.9493 | 4.1666 | 4.9299 | 5.0151 | 5.1879 |
| (0.083, 0.167, 0.125) | 3.8595 | 3.9500 | 4.1664 | 4.9301 | 5.0155 | 5.1884 |
| (0.083, 0.25, 0) | 3.8977 | 3.9053 | 4.1545 | 4.9899 | 5.0462 | 5.1959 |
| (0, 0.167, 0.375) | 3.7960 | 4.0583 | 4.1485 | 4.9400 | 4.9848 | 5.2361 |
| (0.083, 0.25, −0.125) | 3.8958 | 3.9017 | 4.1479 | 4.9958 | 5.0490 | 5.2072 |
| (0.083, 0.25, 0.125) | 3.8923 | 3.9049 | 4.1476 | 4.9958 | 5.0496 | 5.2077 |
| (0.083, 0.167, −0.25) | 3.8388 | 3.9547 | 4.1473 | 4.9441 | 5.0171 | 5.2247 |
| (0.083, 0.083, −0.25) | 3.8970 | 3.9873 | 4.1471 | 4.8776 | 4.9807 | 5.2162 |
| (0.083, 0.167, 0.25) | 3.8368 | 3.9555 | 4.1470 | 4.9443 | 5.0177 | 5.2255 |
| (0.083, 0.083, 0.25) | 3.8962 | 3.9878 | 4.1468 | 4.8781 | 4.9811 | 5.2168 |
| (0, 0.25, 0.25) | 3.8560 | 3.9883 | 4.1455 | 4.9785 | 5.0360 | 5.1993 |
| (0.083, 0, −0.25) | 3.9669 | 3.9847 | 4.1429 | 4.8468 | 4.9664 | 5.2133 |
| (0.083, 0, 0.25) | 3.9665 | 3.9851 | 4.1427 | 4.8475 | 4.9667 | 5.2137 |
| (0, 0, 0.5) | 3.9143 | 4.1412 | 4.1412 | 4.8868 | 4.8868 | 5.2818 |
| (0, 0.333, 0) | 3.9245 | 3.9334 | 4.1321 | 4.9844 | 5.0625 | 5.1633 |
| (0, 0.083, 0.5) | 3.8716 | 4.1308 | 4.1308 | 4.9108 | 4.9108 | 5.2893 |
| (0.083, 0.25, −0.25) | 3.8749 | 3.9085 | 4.1304 | 5.0107 | 5.0578 | 5.2358 |
| (0.083, 0.25, 0.25) | 3.8730 | 3.9100 | 4.1300 | 5.0108 | 5.0586 | 5.2365 |
| (0.083, 0.167, −0.375) | 3.8119 | 3.9637 | 4.1245 | 4.9587 | 5.0225 | 5.2675 |
| (0.083, 0.167, 0.375) | 3.8099 | 3.9642 | 4.1243 | 4.9588 | 5.0230 | 5.2681 |
| (0.083, 0.083, −0.375) | 3.8913 | 3.9968 | 4.1163 | 4.9080 | 4.9727 | 5.2698 |
| (0.083, 0.083, 0.375) | 3.8912 | 3.9970 | 4.1161 | 4.9084 | 4.9731 | 5.2703 |
| (0.083, 0.167, 0.5) | 3.7957 | 3.9693 | 4.1134 | 4.9649 | 5.0258 | 5.2908 |
| (0.083, 0.25, −0.375) | 3.8501 | 3.9175 | 4.1107 | 5.0267 | 5.0686 | 5.2677 |
| (0.083, 0.25, 0.375) | 3.8490 | 3.9182 | 4.1104 | 5.0268 | 5.0692 | 5.2681 |
| (0, 0.25, 0.375) | 3.8217 | 4.0204 | 4.1056 | 5.0085 | 5.0396 | 5.2574 |
| (0.083, 0, −0.375) | 3.9409 | 4.0091 | 4.1034 | 4.8896 | 4.9499 | 5.2720 |
| (0.083, 0, 0.375) | 3.9415 | 4.0089 | 4.1032 | 4.8901 | 4.9502 | 5.2724 |
| (0, 0.167, 0.5) | 3.7659 | 4.1023 | 4.1023 | 4.9684 | 4.9684 | 5.3078 |
| (0.083, 0.25, 0.5) | 3.8374 | 3.9223 | 4.1015 | 5.0337 | 5.0737 | 5.2831 |
| (0.083, 0.083, 0.5) | 3.8774 | 4.0095 | 4.0982 | 4.9233 | 4.9680 | 5.3074 |
| (0, 0.333, 0.25) | 3.8957 | 3.9487 | 4.0946 | 5.0226 | 5.0799 | 5.2116 |
| (0.5, 0, 0) | 3.7215 | 3.7336 | 4.0832 | 5.2729 | 5.2939 | 5.3422 |
| (0.167, 0.333, 0) | 3.7317 | 3.9675 | 4.0734 | 5.1155 | 5.1396 | 5.2991 |
| (0.167, 0.167, 0) | 3.8632 | 3.9040 | 4.0674 | 5.0241 | 5.0679 | 5.2908 |
| (0.5, 0.167, 0) | 3.7350 | 3.7566 | 4.0664 | 5.2980 | 5.3444 | 5.3531 |
| (0, 0.25, 0.5) | 3.7860 | 4.0615 | 4.0615 | 5.0315 | 5.0315 | 5.3266 |
| (0.167, 0.333, −0.25) | 3.7263 | 3.9479 | 4.0598 | 5.1322 | 5.1422 | 5.2843 |
| (0.167, 0.333, 0.25) | 3.7263 | 3.9473 | 4.0593 | 5.1320 | 5.1437 | 5.2851 |
| (0.083, 0, 0.5) | 3.8906 | 4.0567 | 4.0567 | 4.9258 | 4.9259 | 5.3373 |
| (0.167, 0.167, −0.25) | 3.8426 | 3.8772 | 4.0541 | 5.0139 | 5.0787 | 5.3236 |
| (0.167, 0.167, 0.25) | 3.8421 | 3.8777 | 4.0538 | 5.0143 | 5.0793 | 5.3251 |
| (0.167, 0.333, 0.5) | 3.7198 | 3.9254 | 4.0448 | 5.1465 | 5.1505 | 5.2814 |
| (0.5, 0, 0.25) | 3.6913 | 3.8136 | 4.0429 | 5.2969 | 5.3132 | 5.3633 |
| (0.167, 0.167, 0.5) | 3.8252 | 3.8387 | 4.0386 | 5.0096 | 5.0884 | 5.3402 |
| (0.5, 0.167, 0.25) | 3.7272 | 3.8120 | 4.0298 | 5.3019 | 5.3534 | 5.3699 |
| (0.167, 0, 0) | 3.8719 | 3.9382 | 4.0212 | 4.9536 | 5.0406 | 5.2796 |
| (0, 0.5, 0) | 3.8476 | 4.0269 | 4.0269 | 5.0750 | 5.0750 | 5.1322 |
| (0.167, 0.5, 0) | 3.6716 | 4.0265 | 4.0265 | 5.1871 | 5.1871 | 5.2452 |
| (0.5, 0.333, 0) | 3.7392 | 3.8530 | 4.0209 | 5.3398 | 5.3640 | 5.4276 |
| (0, 0.333, 0.5) | 3.8246 | 4.0140 | 4.0140 | 5.0827 | 5.0827 | 5.3123 |
| (0.333, 0.167, 0) | 3.6777 | 3.8830 | 4.0120 | 5.1781 | 5.2363 | 5.4210 |
| (0.333, 0.333, 0) | 3.6925 | 3.9485 | 4.0110 | 5.2232 | 5.3277 | 5.4007 |
| (0.167, 0.5, −0.25) | 3.6737 | 4.0097 | 4.0097 | 5.2048 | 5.2048 | 5.2682 |
| (0.167, 0.5, 0.25) | 3.6739 | 4.0090 | 4.0090 | 5.2058 | 5.2058 | 5.2679 |
| (0.167, 0, −0.25) | 3.8364 | 3.8927 | 3.9939 | 4.9754 | 5.0262 | 5.3418 |
| (0.167, 0, 0.25) | 3.8415 | 3.8936 | 3.9934 | 4.9759 | 5.0267 | 5.3426 |
| (0.333, 0, 0) | 3.6882 | 3.8422 | 4.0038 | 5.1776 | 5.2027 | 5.4250 |
| (0.333, 0.333, −0.25) | 3.7115 | 3.9324 | 3.9966 | 5.2268 | 5.2945 | 5.3690 |
| (0.333, 0.333, 0.25) | 3.7115 | 3.9317 | 3.9965 | 5.2260 | 5.2965 | 5.3687 |
| (0.167, 0.5, 0.5) | 3.6778 | 3.9907 | 3.9907 | 5.2155 | 5.2155 | 5.3162 |
| (0.5, 0.333, 0.25) | 3.8028 | 3.8280 | 3.9903 | 5.3439 | 5.3714 | 5.4316 |
| (0, 0.5, 0.25) | 3.8622 | 3.9899 | 3.9899 | 5.1167 | 5.1167 | 5.1623 |
| (0.333, 0.5, 0) | 3.6351 | 3.9858 | 3.9858 | 5.3263 | 5.3263 | 5.4145 |
| (0.333, 0.167, −0.25) | 3.7238 | 3.8616 | 3.9831 | 5.1810 | 5.2178 | 5.3948 |
| (0.333, 0.167, 0.25) | 3.7254 | 3.8609 | 3.9830 | 5.1810 | 5.2186 | 5.3961 |
| (0.333, 0.333, 0.5) | 3.7347 | 3.9114 | 3.9802 | 5.2304 | 5.2690 | 5.3438 |
| (0.167, 0, 0.5) | 3.7876 | 3.9199 | 3.9205 | 5.0067 | 5.0070 | 5.4481 |
| (0.333, 0.5, −0.25) | 3.6629 | 3.9733 | 3.9733 | 5.3213 | 5.3213 | 5.4112 |
| (0.333, 0.5, 0.25) | 3.6633 | 3.9729 | 3.9729 | 5.3196 | 5.3196 | 5.4144 |
| (0.333, 0, −0.25) | 3.7377 | 3.8197 | 3.9625 | 5.1827 | 5.2061 | 5.4173 |
| (0.333, 0, 0.25) | 3.7408 | 3.8183 | 3.9623 | 5.1829 | 5.2068 | 5.4189 |
| (0.333, 0.5, 0.5) | 3.6879 | 3.9586 | 3.9586 | 5.3110 | 5.3110 | 5.4128 |
| (0.5, 0.5, 0) | 3.7316 | 3.9497 | 3.9497 | 5.4092 | 5.4092 | 5.4475 |
| (0.333, 0.167, 0.5) | 3.7856 | 3.8226 | 3.9437 | 5.1890 | 5.1965 | 5.3825 |
| (0.5, 0, 0.5) | 3.6180 | 3.9401 | 3.9401 | 5.3168 | 5.3168 | 5.3928 |
| (0.5, 0.167, 0.5) | 3.6563 | 3.9337 | 3.9337 | 5.3220 | 5.3220 | 5.4061 |
| (0.5, 0.5, 0.25) | 3.7734 | 3.9234 | 3.9234 | 5.4227 | 5.4227 | 5.4418 |
| (0, 0.5, 0.5) | 3.9113 | 3.9188 | 3.9188 | 5.1818 | 5.1818 | 5.1853 |
| (0.5, 0.333, 0.5) | 3.7646 | 3.9086 | 3.9086 | 5.3610 | 5.3610 | 5.4481 |
| (0.333, 0, 0.5) | 3.7309 | 3.8638 | 3.8647 | 5.1955 | 5.1959 | 5.4743 |
| (0.5, 0.5, 0.5) | 3.8517 | 3.8581 | 3.8581 | 5.4340 | 5.4340 | 5.4366 |

BoltzTraP2 returned 4.2730 eV for the valence band's top and 4.7102 eV for the conduction band's bottom. Their difference is a gap of 0.437 eV, against 0.403 eV in the run that relaxed the cell, which had rVV10 and other settings. A semilocal gap is too narrow, and a hybrid functional widens it by mixing in exact exchange. In separate runs in our DFT code, the dielectric-dependent hybrid of r²SCAN made this state's gap 0.343 eV wider than r²SCAN did, so for transport the two sides were moved that much further apart. That matters only for carriers that heat excites across it, and leaves the masses as they are.

A series can swing between its points, so 20 further k-points beside the edges were calculated and kept out of the fit:

| k | V1 calculated | V1 fitted | C1 calculated | C1 fitted |
| --- | --- | --- | --- | --- |
| (0.005, −0.012, −0.011) | 4.2723 | 4.2723 | 4.7121 | 4.7121 |
| (−0.026, −0.009, 0.028) | 4.2618 | 4.2617 | 4.7220 | 4.7220 |
| (−0.016, 0.032, −0.071) | 4.2636 | 4.2638 | 4.7295 | 4.7294 |
| (−0.068, 0.059, 0.057) | 4.2033 | 4.2032 | 4.7998 | 4.7996 |
| (0.005, −0.012, 0.239) | 4.2346 | 4.2341 | 4.7727 | 4.7731 |
| (−0.026, −0.009, 0.278) | 4.2132 | 4.2146 | 4.7974 | 4.7962 |
| (−0.016, 0.032, 0.179) | 4.2455 | 4.2443 | 4.7581 | 4.7590 |
| (−0.068, 0.059, 0.307) | 4.1536 | 4.1551 | 4.8629 | 4.8621 |
| (0.005, −0.012, 0.489) | 4.1448 | 4.1411 | 4.8836 | 4.8869 |
| (−0.026, −0.009, −0.472) | 4.1427 | 4.1353 | 4.8815 | 4.8873 |
| (−0.016, 0.032, 0.429) | 4.1636 | 4.1560 | 4.8656 | 4.8721 |
| (−0.068, 0.059, −0.443) | 4.1137 | 4.1102 | 4.9037 | 4.9060 |
| (0.005, 0.155, −0.011) | 4.2339 | 4.2340 | 4.8576 | 4.8574 |
| (−0.026, 0.158, 0.028) | 4.2259 | 4.2261 | 4.8676 | 4.8675 |
| (−0.016, 0.199, −0.071) | 4.2075 | 4.2074 | 4.9093 | 4.9098 |
| (−0.068, 0.226, 0.057) | 4.1717 | 4.1719 | 4.9613 | 4.9615 |
| (0.005, 0.155, 0.239) | 4.1980 | 4.1977 | 4.8918 | 4.8919 |
| (−0.026, 0.158, 0.278) | 4.1808 | 4.1819 | 4.9094 | 4.9087 |
| (−0.016, 0.199, 0.179) | 4.1906 | 4.1895 | 4.9243 | 4.9252 |
| (−0.068, 0.226, 0.307) | 4.1342 | 4.1345 | 4.9918 | 4.9917 |

Over all the bands, weighted by how near each level is to its edge, the root mean square miss is 2.8 meV. The series doesn't overshoot the calculated edges.

### Valleys and band edges

A valley is a minimum of a band's distance from the gap. Minima with a barrier of under 15 meV between them count as one valley, which is placed at a point of symmetry if it holds one, and its depth is that of its lowest point. These lie within 0.3 eV of their edge. Copies are those that symmetry makes, less any that are joined in that way, and more copies or bands hold more carriers at the same energy.

| Carriers | k | Depth (eV) | Copies | Bands |
| --- | --- | --- | --- | --- |
| holes | (0, 0, 0) | 0.000 | 1 | 1 |
| holes | (0.5, 0, 0) | 0.190 | 1 | 1 |
| electrons | (0, 0, 0) | 0.000 | 1 | 1 |

The highest valence band is 0.41 eV wide among the calculated points, and the lowest conduction band 0.72 eV.

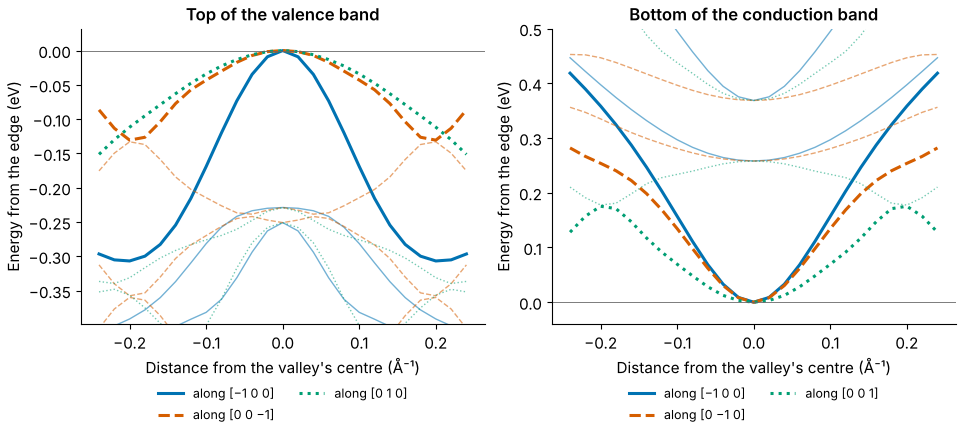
The interpolated bands of Sr5Ge2Cl2 (S1) near each edge, in r²SCAN, along the three principal axes of that side's conductivity. Thick lines are the band at the edge, and thin ones any of the next three that come into view. The two panels have their own scales.

The band at the holes' edge, in eV from that edge, through k = (0, 0, 0):

| Distance (Å⁻¹) | Along [−1 0 0] | Along [0 0 −1] | Along [0 1 0] |
| --- | --- | --- | --- |
| −0.24 | −0.2965 | −0.0865 | −0.1513 |
| −0.22 | −0.3051 | −0.1133 | −0.1300 |
| −0.20 | −0.3067 | −0.1306 | −0.1117 |
| −0.18 | −0.2997 | −0.1264 | −0.0951 |
| −0.16 | −0.2826 | −0.1038 | −0.0789 |
| −0.14 | −0.2544 | −0.0773 | −0.0629 |
| −0.12 | −0.2155 | −0.0572 | −0.0477 |
| −0.10 | −0.1690 | −0.0431 | −0.0341 |
| −0.08 | −0.1199 | −0.0300 | −0.0225 |
| −0.06 | −0.0734 | −0.0172 | −0.0132 |
| −0.04 | −0.0347 | −0.0072 | −0.0061 |
| −0.02 | −0.0091 | −0.0016 | −0.0016 |
| 0.00 | 0.0000 | 0.0000 | 0.0000 |
| 0.02 | −0.0091 | −0.0016 | −0.0016 |
| 0.04 | −0.0347 | −0.0072 | −0.0061 |
| 0.06 | −0.0734 | −0.0172 | −0.0132 |
| 0.08 | −0.1199 | −0.0300 | −0.0225 |
| 0.10 | −0.1690 | −0.0431 | −0.0341 |
| 0.12 | −0.2155 | −0.0572 | −0.0477 |
| 0.14 | −0.2544 | −0.0773 | −0.0629 |
| 0.16 | −0.2826 | −0.1038 | −0.0789 |
| 0.18 | −0.2997 | −0.1264 | −0.0951 |
| 0.20 | −0.3067 | −0.1306 | −0.1117 |
| 0.22 | −0.3051 | −0.1133 | −0.1300 |
| 0.24 | −0.2965 | −0.0865 | −0.1513 |

Its rise is its mean move away from the gap at ±0.04 Å⁻¹, and a parabola has m/mₑ = 3.81 eV Å² × k² over that rise. These masses are the fitted series' at this one point, and the next section's average over all the warm carriers.

| Along | Rise (meV) | Mass (mₑ) |
| --- | --- | --- |
| [−1 0 0] | 34.70 | 0.18 |
| [0 0 −1] | 7.20 | 0.85 |
| [0 1 0] | 6.10 | 1.0 |

The band at the electrons' edge, in eV from that edge, through k = (0, 0, 0):

| Distance (Å⁻¹) | Along [−1 0 0] | Along [0 −1 0] | Along [0 0 1] |
| --- | --- | --- | --- |
| −0.24 | 0.4186 | 0.2820 | 0.1280 |
| −0.22 | 0.3896 | 0.2665 | 0.1572 |
| −0.20 | 0.3584 | 0.2538 | 0.1754 |
| −0.18 | 0.3245 | 0.2403 | 0.1710 |
| −0.16 | 0.2873 | 0.2224 | 0.1471 |
| −0.14 | 0.2466 | 0.1984 | 0.1173 |
| −0.12 | 0.2028 | 0.1686 | 0.0914 |
| −0.10 | 0.1570 | 0.1344 | 0.0694 |
| −0.08 | 0.1112 | 0.0979 | 0.0482 |
| −0.06 | 0.0685 | 0.0620 | 0.0282 |
| −0.04 | 0.0329 | 0.0305 | 0.0125 |
| −0.02 | 0.0087 | 0.0082 | 0.0031 |
| 0.00 | 0.0000 | 0.0000 | 0.0000 |
| 0.02 | 0.0087 | 0.0082 | 0.0031 |
| 0.04 | 0.0329 | 0.0305 | 0.0125 |
| 0.06 | 0.0685 | 0.0620 | 0.0282 |
| 0.08 | 0.1112 | 0.0979 | 0.0482 |
| 0.10 | 0.1570 | 0.1344 | 0.0694 |
| 0.12 | 0.2028 | 0.1686 | 0.0914 |
| 0.14 | 0.2466 | 0.1984 | 0.1173 |
| 0.16 | 0.2873 | 0.2224 | 0.1471 |
| 0.18 | 0.3245 | 0.2403 | 0.1710 |
| 0.20 | 0.3584 | 0.2538 | 0.1754 |
| 0.22 | 0.3896 | 0.2665 | 0.1572 |
| 0.24 | 0.4186 | 0.2820 | 0.1280 |

Its rises and masses are found in the same way.

| Along | Rise (meV) | Mass (mₑ) |
| --- | --- | --- |
| [−1 0 0] | 32.90 | 0.19 |
| [0 −1 0] | 30.50 | 0.20 |
| [0 0 1] | 12.50 | 0.49 |

### Effective masses

The mass that counts for conduction averages over every valley and band that the carriers occupy. With one time τ between collisions, σ = ne²τ/m, so the calculated σ/τ and n give the tensor 1/m without any knowledge of τ.

For holes at 300 K, BoltzTraP2 returned these densities and conductivities, with σ/τ in 10¹⁶ S/(m s):

| Fermi level into the band (eV) | Holes per cm³ | xx | xy | xz | yy | yz | zz |
| --- | --- | --- | --- | --- | --- | --- | --- |
| −0.180 | 1.15×10¹⁶ | 0.1339 | 0.0000 | 0.0024 | 0.0222 | 0.0000 | 0.0316 |
| −0.160 | 2.48×10¹⁶ | 0.2902 | 0.0000 | 0.0052 | 0.0481 | 0.0000 | 0.0685 |
| −0.140 | 5.38×10¹⁶ | 0.6284 | 0.0000 | 0.0113 | 0.1042 | 0.0000 | 0.1483 |
| −0.120 | 1.16×10¹⁷ | 1.3596 | 0.0000 | 0.0245 | 0.2254 | 0.0000 | 0.3209 |
| −0.100 | 2.52×10¹⁷ | 2.9348 | 0.0000 | 0.0529 | 0.4867 | 0.0000 | 0.6928 |
| −0.080 | 5.41×10¹⁷ | 6.3049 | 0.0000 | 0.1136 | 1.0462 | 0.0000 | 1.4891 |
| −0.060 | 1.16×10¹⁸ | 13.4119 | 0.0000 | 0.2416 | 2.2277 | 0.0000 | 3.1708 |
| −0.040 | 2.43×10¹⁸ | 27.9716 | 0.0000 | 0.5038 | 4.6559 | 0.0000 | 6.6261 |
| −0.020 | 4.96×10¹⁸ | 56.2472 | 0.0000 | 1.0130 | 9.4037 | 0.0000 | 13.3771 |
| 0.000 | 9.64×10¹⁸ | 106.6160 | 0.0000 | 1.9191 | 17.9810 | 0.0000 | 25.5433 |
| +0.020 | 1.76×10¹⁹ | 186.5390 | 0.0000 | 3.3536 | 31.9742 | 0.0000 | 45.2567 |
| +0.040 | 3.00×10¹⁹ | 298.4930 | 0.0000 | 5.3507 | 52.6039 | 0.0000 | 73.8092 |
| +0.060 | 4.77×10¹⁹ | 439.0010 | 0.0000 | 7.8301 | 80.8758 | 0.0000 | 111.1340 |
| +0.080 | 7.21×10¹⁹ | 601.5470 | 0.0000 | 10.6692 | 118.4830 | 0.0000 | 155.3730 |

Between those rows, the 1.0×10¹⁷ holes per cm³ of a net doping of 10¹⁷ have this σ/τ, in the same unit:

```
    1.1675     0.0000     0.0210
    0.0000     0.1936     0.0000
    0.0210     0.0000     0.2755
```

Dividing by ne²/mₑ = 0.2818, also in that unit, gives 1/m in 1/mₑ:

```
    4.143     0.000     0.075
    0.000     0.687     0.000
    0.075     0.000     0.978
```

Its principal masses are 0.24 along [1 0 0], 1.0 along [0 0 1] and 1.5 along [0 1 0]. The conductivity mass of grains side by side is their harmonic mean, 0.517 mₑ. The Fermi level lies 0.124 eV from the edge, inside the gap, where one parabolic band of free electrons would hold 2.07×10¹⁷ per cm³. The density-of-states mass is therefore (1.00×10¹⁷/2.07×10¹⁷)^(2/3) = 0.616 mₑ.

With four different tenths of the k-points left out of the fit, though never the two at the edges, the conductivity mass is 0.5152, 0.5154, 0.5162 and 0.5168. Its largest change, 0.0013 mₑ, is taken as the error from the sampling.

For electrons at 300 K, BoltzTraP2 returned these densities and conductivities, with σ/τ in 10¹⁶ S/(m s):

| Fermi level into the band (eV) | Electrons per cm³ | xx | xy | xz | yy | yz | zz |
| --- | --- | --- | --- | --- | --- | --- | --- |
| −0.150 | 1.16×10¹⁶ | 0.1438 | 0.0000 | 0.0024 | 0.1250 | 0.0000 | 0.0519 |
| −0.130 | 2.52×10¹⁶ | 0.3113 | 0.0000 | 0.0051 | 0.2705 | 0.0000 | 0.1124 |
| −0.110 | 5.45×10¹⁶ | 0.6729 | 0.0000 | 0.0111 | 0.5847 | 0.0000 | 0.2430 |
| −0.090 | 1.18×10¹⁷ | 1.4503 | 0.0000 | 0.0239 | 1.2597 | 0.0000 | 0.5235 |
| −0.070 | 2.52×10¹⁷ | 3.1052 | 0.0000 | 0.0512 | 2.6954 | 0.0000 | 1.1204 |
| −0.050 | 5.35×10¹⁷ | 6.5600 | 0.0000 | 0.1082 | 5.6870 | 0.0000 | 2.3644 |
| −0.030 | 1.11×10¹⁸ | 13.5051 | 0.0000 | 0.2229 | 11.6781 | 0.0000 | 4.8572 |
| −0.010 | 2.21×10¹⁸ | 26.5782 | 0.0000 | 0.4392 | 22.8745 | 0.0000 | 9.5184 |
| +0.010 | 4.16×10¹⁸ | 48.9112 | 0.0000 | 0.8091 | 41.7693 | 0.0000 | 17.3827 |
| +0.030 | 7.29×10¹⁸ | 82.9058 | 0.0000 | 1.3735 | 70.0091 | 0.0000 | 29.1053 |
| +0.050 | 1.19×10¹⁹ | 129.2880 | 0.0000 | 2.1466 | 107.6140 | 0.0000 | 44.6240 |
| +0.070 | 1.83×10¹⁹ | 187.3310 | 0.0000 | 3.1219 | 153.2920 | 0.0000 | 63.3167 |
| +0.090 | 2.67×10¹⁹ | 255.6320 | 0.0000 | 4.2830 | 205.1870 | 0.0000 | 84.2476 |
| +0.110 | 3.75×10¹⁹ | 332.7380 | 0.0000 | 5.6186 | 261.4650 | 0.0000 | 106.0220 |
| +0.130 | 5.14×10¹⁹ | 417.6660 | 0.0000 | 7.1489 | 320.8010 | 0.0000 | 126.4080 |
| +0.150 | 6.92×10¹⁹ | 510.5300 | 0.0000 | 8.9382 | 382.7970 | 0.0000 | 142.4140 |

Between those rows, the 1.0×10¹⁷ electrons per cm³ of a net doping of 10¹⁷ have this σ/τ, in the same unit:

```
    1.2331     0.0000     0.0203
    0.0000     1.0711     0.0000
    0.0203     0.0000     0.4452
```

Dividing by ne²/mₑ = 0.2818, also in that unit, gives 1/m in 1/mₑ:

```
    4.376     0.000     0.072
    0.000     3.801     0.000
    0.072     0.000     1.580
```

Its principal masses are 0.23 along [1 0 0], 0.26 along [0 1 0] and 0.63 along [0 0 1]. The conductivity mass of grains side by side is their harmonic mean, 0.307 mₑ. The Fermi level lies 0.094 eV from the edge, inside the gap, where one parabolic band of free electrons would hold 6.45×10¹⁷ per cm³. The density-of-states mass is therefore (1.00×10¹⁷/6.45×10¹⁷)^(2/3) = 0.289 mₑ.

With four different tenths of the k-points left out of the fit, though never the two at the edges, the conductivity mass is 0.3070, 0.3072, 0.3077 and 0.3081. Its largest change, 6.5×10⁻⁴ mₑ, is taken as the error from the sampling. BoltzTraP2's four fits and sums, for both carriers, took 9 s on 4 CPUs (AMD EPYC).

Hotter carriers reach further from the edge, where a band is no longer a parabola and other valleys begin:

| Carriers | T (K) | Lightest | Middle | Heaviest | Conductivity mass | Density-of-states mass |
| --- | --- | --- | --- | --- | --- | --- |
| holes | 300 | 0.241 | 1.02 | 1.46 | 0.517 | 0.616 |
| holes | 600 | 0.428 | 1.68 | 1.81 | 0.861 | 0.841 |
| holes | 900 | 0.734 | 2.26 | 2.67 | 1.38 | 1.12 |
| electrons | 300 | 0.228 | 0.263 | 0.634 | 0.307 | 0.289 |
| electrons | 600 | 0.346 | 0.436 | 1.14 | 0.495 | 0.381 |
| electrons | 900 | 0.544 | 0.764 | 2.29 | 0.837 | 0.531 |

### Polarons

A carrier in a polar crystal polarises the ions round it, and drags that cloud along. The coupling comes from the gap between the electronic permittivity ε∞ and the static one ε₀, which were calculated with the infrared response:

```
   12.215     0.000     0.095
    0.000     9.955     0.000
    0.095     0.000     8.277
```

```
   27.639     0.000     0.336
    0.000    19.609     0.000
    0.336     0.000    13.759
```

For long waves along x, y and z the longitudinal modes are the zeros of ε(ω), and each contributes a part of 1/ε∞ − 1/ε₀, here divided by three for the mean over the directions. The strongest are:

| Wave along | Energy (meV) | Frequency (THz) | Part of 1/ε∞ − 1/ε₀ |
| --- | --- | --- | --- |
| z | 25.0 | 6.05 | 0.0139 |
| y | 23.6 | 5.70 | 0.0130 |
| x | 18.5 | 4.46 | 0.0067 |
| x | 17.9 | 4.33 | 0.0027 |
| x | 9.1 | 2.19 | 0.0022 |
| x | 19.6 | 4.74 | 0.0014 |
| z | 20.6 | 4.98 | 0.0009 |
| y | 20.7 | 5.00 | 0.0009 |
| y | 15.8 | 3.83 | 0.0008 |
| x | 15.6 | 3.77 | 0.0007 |
| y | 7.5 | 1.82 | 0.0006 |
| z | 16.4 | 3.96 | 0.0005 |
| x | 16.1 | 3.88 | 0.0005 |
| x | 10.1 | 2.44 | 0.0003 |
| x | 5.6 | 1.35 | 0.0003 |
| y | 14.1 | 3.42 | 0.0003 |
| y | 17.9 | 4.32 | 0.0003 |
| z | 20.4 | 4.93 | 0.0002 |

All of them add up to 0.0478. They are replaced by the one phonon that a slow carrier would absorb as often, which is 19.6 meV at 300 K.

For holes, with their conductivity mass at 300 K, Fröhlich's coupling is α = (1/ε∞ − 1/ε₀) √(m Ry/ħω) = 0.0478 × √(0.517 × 13.606/0.0196) = 0.90. Feynman's model ties the carrier by a spring to a second particle that stands for the cloud, and chooses its two frequencies v and w, in units of ω, to make the energy least. At 0 K they are 3.10 and 2.88, which binds the polaron by 17.9 meV. At 300 K the free energy is least for 9.20 and 8.47. The length √(ħ/mω) is 27.4 Å, so the radius is 27.4 × √(3v/(2(v² − w²))) = 29 Å. That spans many atoms, so the continuum applies. The mass rises by a factor of about (v/w)² = 1.18, and Hellwarth and Biaggio's formula gives a mobility of 74 cm²/(V s).

For electrons, with their conductivity mass at 300 K, Fröhlich's coupling is α = (1/ε∞ − 1/ε₀) √(m Ry/ħω) = 0.0478 × √(0.307 × 13.606/0.0196) = 0.70. Feynman's model ties the carrier by a spring to a second particle that stands for the cloud, and chooses its two frequencies v and w, in units of ω, to make the energy least. At 0 K they are 3.07 and 2.91, which binds the polaron by 13.8 meV. At 300 K the free energy is least for 9.09 and 8.54. The length √(ħ/mω) is 35.5 Å, so the radius is 35.5 × √(3v/(2(v² − w²))) = 42 Å. That spans many atoms, so the continuum applies. The mass rises by a factor of about (v/w)² = 1.13, and Hellwarth and Biaggio's formula gives a mobility of 170 cm²/(V s).

| Carriers | T (K) | Phonon (meV) | α | v | w | Radius (Å) | Mobility (cm²/(V s)) |
| --- | --- | --- | --- | --- | --- | --- | --- |
| holes | 300 | 19.6 | 0.90 | 9.20 | 8.47 | 29 | 74 |
| holes | 600 | 19.6 | 0.90 | 17.78 | 16.77 | 24 | 49 |
| holes | 900 | 19.6 | 0.90 | 26.43 | 25.19 | 22 | 40 |
| electrons | 300 | 19.6 | 0.70 | 9.09 | 8.54 | 42 | 170 |
| electrons | 600 | 19.6 | 0.70 | 17.64 | 16.86 | 35 | 110 |
| electrons | 900 | 19.6 | 0.70 | 26.25 | 25.31 | 32 | 88 |

The model takes one round, parabolic band, with its mass at 300 K in every row, and one phonon, and leaves out the short-range pull of the lattice, which can trap a carrier even where the radius is large.

### The undoped crystal, and its dopants

A band holds carriers as N = 2(m kT/2πħ²)^(3/2) levels at its edge would, with m the density-of-states mass above. Heat then excites nᵢ = √(N_c N_v) exp(−E_g/2kT) of each kind. The gap is 0.437 + 0.343 = 0.780 eV, with the correction from the dielectric-dependent hybrid of r²SCAN, and is kept at its value for atoms at rest. Hybrids differ in how much exact exchange they mix in, and so in the gap. In the calculation of this polymorph's optics, HSE06 widens it by 0.538 − 0.403 = 0.135 eV. That would multiply nᵢ at 300 K by exp((0.343 − 0.135) eV/2kT), which is about 56, and shows how uncertain nᵢ is.

| T (K) | N_c (per cm³) | N_v (per cm³) | E_g/2kT | nᵢ (per cm³) | Fermi level above the valence top (eV) |
| --- | --- | --- | --- | --- | --- |
| 300 | 3.89×10¹⁸ | 1.21×10¹⁹ | 15.09 | 1.92×10¹² | 0.405 |
| 600 | 1.67×10¹⁹ | 5.48×10¹⁹ | 7.54 | 1.60×10¹⁶ | 0.421 |
| 900 | 5.05×10¹⁹ | 1.55×10²⁰ | 5.03 | 5.79×10¹⁷ | 0.434 |

A singly charged acceptor that kept the band's shape would hold one of its holes as a hydrogen atom does. With the mean static permittivity of 20.34, it is bound by 13.606 eV × 0.517/20.34² = 17.0 meV, at a radius of 0.529 Å × 20.34/0.517 = 21 Å.

A singly charged donor that kept the band's shape would hold one of its electrons as a hydrogen atom does. With the mean static permittivity of 20.34, it is bound by 13.606 eV × 0.307/20.34² = 10.1 meV, at a radius of 0.529 Å × 20.34/0.307 = 35 Å.

Doping fills the band, which moves the absorption edge up once the Fermi level is inside it, and the free carriers reflect light below their plasma energy ħ√((σ/τ)/(ε_vac ε∞)), where ε_vac is the vacuum's permittivity. Carriers with a mass over 3 are left out. With a mean ε∞ of 10.1, at 300 K:

| Carriers | Per cm³ | Fermi level into the band (eV) | Mean σ/τ (10¹⁶ S/(m s)) | Plasma energy (eV) |
| --- | --- | --- | --- | --- |
| holes | 10¹⁸ | −0.064 | 5.43 | 0.0162 |
| holes | 10¹⁹ | +0.001 | 51.8 | 0.0500 |
| holes | 10²⁰ | +0.098 | 372 | 0.134 |
| holes | 10²¹ | +0.249 | 1520 | 0.271 |
| electrons | 10¹⁸ | −0.033 | 9.04 | 0.0209 |
| electrons | 10¹⁹ | +0.042 | 80.5 | 0.0623 |
| electrons | 10²⁰ | +0.175 | 421 | 0.142 |
| electrons | 10²¹ | +0.372 | 1370 | 0.257 |

### The Hall effect

With one kind of carrier alone, a Hall measurement gives n/r in place of the carriers' density n. With one time between collisions, the factor r is 1 for a single parabolic band, and departs from it where bands are warped or where light and heavy carriers conduct together. The sums were taken on a mesh of 63×55×33. For each carrier, S is the sum of v²(−∂f/∂E) along an axis, in 1/mₑ, and A is that of the slopes times the band's curvature in the plane of two axes, in 1/mₑ². For a field along axis 3, r₃ = A₁₂/(S₁S₂), and likewise for the others. None is given where the carriers would have to move along an axis with a mass over 3, since they would hop. A time that changes with energy would raise r. The fit and these sums took 6 s on 16 CPUs (AMD EPYC).

For holes, axes 1, 2 and 3 lie along [−1 0 0], [0 0 1] and [0 −1 0].

| T (K) | Per cm³ | S₁ | S₂ | S₃ | A₂₃ | A₁₃ | A₁₂ | r₁ | r₂ | r₃ |
| --- | --- | --- | --- | --- | --- | --- | --- | --- | --- | --- |
| 300 | 10¹⁷ | 4.145 | 0.9758 | 0.6873 | 0.6741 | 2.681 | 4.258 | 1.01 | 0.94 | 1.05 |
| 300 | 10¹⁹ | 3.917 | 0.9366 | 0.6610 | 0.6167 | 2.357 | 3.881 | 1.00 | 0.91 | 1.06 |
| 300 | 10²⁰ | 2.690 | 0.6972 | 0.5741 | 0.3484 | 0.9163 | 2.121 | 0.87 | 0.59 | 1.13 |
| 600 | 10¹⁷ | 2.338 | 0.5953 | 0.5516 | 0.2987 | 1.005 | 1.898 | 0.91 | 0.78 | 1.36 |
| 600 | 10¹⁹ | 2.268 | 0.5805 | 0.5465 | 0.2844 | 0.9413 | 1.808 | 0.90 | 0.76 | 1.37 |
| 600 | 10²⁰ | 1.816 | 0.4803 | 0.5156 | 0.1944 | 0.5804 | 1.253 | 0.79 | 0.62 | 1.44 |
| 900 | 10¹⁷ | 1.364 | 0.3754 | 0.4427 | 0.1378 | 0.4578 | 0.8863 | 0.83 | 0.76 | 1.73 |
| 900 | 10¹⁹ | 1.344 | 0.3709 | 0.4408 | 0.1342 | 0.4447 | 0.8641 | 0.82 | 0.75 | 1.73 |
| 900 | 10²⁰ | 1.192 | 0.3369 | 0.4257 | 0.1081 | 0.3541 | 0.7016 | 0.75 | 0.70 | 1.75 |

For electrons, axes 1, 2 and 3 lie along [−1 0 0], [0 1 0] and [0 0 −1].

| T (K) | Per cm³ | S₁ | S₂ | S₃ | A₂₃ | A₁₃ | A₁₂ | r₁ | r₂ | r₃ |
| --- | --- | --- | --- | --- | --- | --- | --- | --- | --- | --- |
| 300 | 10¹⁷ | 4.381 | 3.795 | 1.577 | 6.306 | 7.204 | 17.30 | 1.05 | 1.04 | 1.04 |
| 300 | 10¹⁹ | 3.925 | 3.285 | 1.362 | 4.773 | 5.635 | 13.50 | 1.07 | 1.05 | 1.05 |
| 300 | 10²⁰ | 2.285 | 1.658 | 0.5400 | 1.081 | 1.538 | 4.043 | 1.21 | 1.25 | 1.07 |
| 600 | 10¹⁷ | 2.894 | 2.291 | 0.8741 | 2.773 | 3.382 | 8.250 | 1.38 | 1.34 | 1.24 |
| 600 | 10¹⁹ | 2.709 | 2.105 | 0.7864 | 2.349 | 2.920 | 7.159 | 1.42 | 1.37 | 1.26 |
| 600 | 10²⁰ | 1.876 | 1.312 | 0.3926 | 0.8213 | 1.186 | 3.134 | 1.59 | 1.61 | 1.27 |
| 900 | 10¹⁷ | 1.844 | 1.312 | 0.4382 | 1.126 | 1.503 | 3.747 | 1.96 | 1.86 | 1.55 |
| 900 | 10¹⁹ | 1.787 | 1.258 | 0.4135 | 1.027 | 1.391 | 3.482 | 1.97 | 1.88 | 1.55 |
| 900 | 10²⁰ | 1.457 | 0.9526 | 0.2750 | 0.5245 | 0.8143 | 2.105 | 2.00 | 2.03 | 1.52 |

### Limits

A mass's error bar is its largest change when a tenth of the k-points is left out of the fit. That covers the sampling alone, and not the functional or the model. Spin–orbit coupling is left out of S3, though heavy elements make up much of a band edge in the run that relaxed the cell, so that side's mass is uncertain. No Boltzmann mobility is given. The least direct gap is under 0.5 eV in the r²SCAN+rVV10 run that relaxed the cell, so the lightest mass is probably too small. Whether the crystal can be doped is a question for its defects.
